# Raman spectra of a single crystal: Li4MgN2O8, polymorph F1

The nominal charges in Li4MgN2O8 are Li +1, Mg +2, N +5 and O -2.

## Ordering F1-1 (P-1)

It stands for 88% of the polymorph at 300 K. Its modes are its own, so what follows isn't averaged with other orderings.

The modes are from r²SCAN+rVV10, and the response to a field from r²SCAN, in our DFT code.

A single crystal shows a mode's Raman tensor entry by entry. With the laser polarised along i and the analyser along j, a line's area goes as the square of the entry ij, summed over a degenerate mode's partners, times (ν₀ − ν)⁴ (n + 1)/ν, as in a powder. The tensors are those calculated for the Raman spectrum, in the Cartesian axes of the relaxed cell, and are printed in its log.

The largest area is that of the mode at 608 cm⁻¹ (Ag) in the geometry zz, where the squared entry is 72.0688 Å⁴/amu. With that as 100, at 532 nm and 300 K, the areas are:

| cm⁻¹ | Symmetry | xx | yy | zz | yz | xz | xy |
| --- | --- | --- | --- | --- | --- | --- | --- |
| 93.8 | Ag | 0.0 | 0.0 | 0.0 | 0.0 | 1.1 | 0.3 |
| 105.9 | Ag | 1.9 | 0.6 | 3.2 | 1.4 | 0.0 | 0.0 |
| 109.6 | Ag | 0.1 | 1.2 | 4.5 | 2.0 | 0.0 | 0.1 |
| 116.4 | Ag | 0.4 | 6.0 | 15.3 | 8.2 | 0.0 | 0.1 |
| 119.8 | Ag | 0.0 | 0.0 | 0.1 | 0.0 | 0.5 | 1.4 |
| 121.5 | Ag | 0.0 | 1.6 | 3.5 | 1.4 | 0.2 | 0.2 |
| 127.2 | Ag | 0.0 | 1.8 | 0.1 | 0.4 | 0.2 | 0.0 |
| 132.6 | Ag | 0.0 | 0.9 | 0.2 | 0.5 | 1.4 | 0.8 |
| 133.9 | Ag | 0.2 | 6.1 | 0.6 | 3.6 | 0.3 | 0.1 |
| 145.2 | Ag | 0.0 | 1.0 | 0.3 | 0.0 | 0.0 | 0.0 |
| 149.6 | Ag | 0.0 | 28.1 | 14.0 | 0.0 | 0.0 | 0.0 |
| 159.9 | Ag | 0.0 | 0.2 | 0.2 | 0.1 | 0.0 | 2.6 |
| 163.7 | Ag | 0.1 | 0.5 | 1.2 | 0.0 | 0.0 | 1.4 |
| 169.5 | Ag | 0.0 | 0.3 | 1.6 | 0.3 | 0.1 | 0.5 |
| 176.2 | Ag | 0.1 | 1.0 | 4.4 | 0.2 | 0.0 | 0.2 |
| 177.5 | Ag | 1.7 | 3.2 | 25.2 | 4.2 | 0.0 | 0.0 |
| 180.6 | Ag | 0.4 | 0.7 | 5.2 | 2.0 | 0.2 | 0.3 |
| 184.4 | Ag | 0.0 | 0.5 | 2.3 | 1.0 | 0.0 | 1.3 |
| 188.9 | Ag | 1.3 | 3.6 | 13.6 | 11.4 | 0.0 | 0.1 |
| 190.1 | Ag | 0.0 | 0.0 | 0.0 | 0.1 | 2.3 | 0.9 |
| 200.1 | Ag | 0.0 | 0.0 | 0.0 | 0.0 | 0.0 | 0.0 |
| 203.6 | Ag | 0.0 | 0.0 | 0.0 | 0.1 | 0.0 | 0.0 |
| 205.8 | Ag | 0.0 | 0.0 | 0.1 | 0.1 | 0.1 | 0.0 |
| 209.8 | Ag | 0.0 | 0.0 | 0.1 | 0.1 | 0.7 | 0.3 |
| 215.9 | Ag | 1.0 | 0.8 | 0.2 | 0.0 | 0.1 | 0.0 |
| 226.5 | Ag | 0.0 | 0.8 | 0.3 | 0.0 | 0.0 | 0.0 |
| 230.8 | Ag | 0.0 | 0.0 | 0.0 | 0.0 | 1.2 | 0.1 |
| 252.4 | Ag | 0.0 | 0.1 | 0.1 | 0.1 | 0.2 | 0.0 |
| 263.2 | Ag | 0.0 | 0.0 | 0.1 | 0.0 | 0.2 | 0.0 |
| 269.1 | Ag | 0.0 | 0.0 | 0.0 | 0.2 | 0.1 | 0.0 |
| 277.2 | Ag | 0.7 | 2.7 | 8.8 | 0.0 | 0.0 | 0.0 |
| 294.7 | Ag | 0.0 | 0.0 | 0.0 | 0.0 | 0.0 | 0.0 |
| 311.2 | Ag | 0.0 | 0.0 | 0.0 | 0.0 | 0.0 | 0.0 |
| 317.8 | Ag | 0.1 | 0.2 | 0.1 | 0.0 | 0.0 | 0.0 |
| 322.0 | Ag | 0.1 | 0.7 | 0.2 | 0.1 | 0.0 | 0.0 |
| 326.3 | Ag | 0.0 | 0.0 | 0.0 | 0.0 | 0.0 | 0.0 |
| 333.1 | Ag | 0.0 | 0.0 | 1.4 | 0.2 | 0.0 | 0.0 |
| 337.5 | Ag | 0.0 | 0.0 | 0.1 | 0.0 | 0.0 | 0.0 |
| 345.1 | Ag | 0.0 | 0.1 | 0.2 | 0.0 | 0.3 | 0.0 |
| 347.3 | Ag | 0.0 | 0.0 | 0.2 | 0.0 | 0.1 | 0.0 |
| 350.2 | Ag | 0.0 | 0.0 | 0.0 | 0.1 | 0.4 | 0.4 |
| 354.8 | Ag | 0.0 | 0.0 | 0.0 | 0.0 | 0.3 | 0.1 |
| 358.5 | Ag | 0.1 | 0.0 | 0.0 | 0.2 | 0.8 | 0.2 |
| 378.4 | Ag | 0.1 | 0.2 | 0.0 | 0.0 | 0.2 | 0.0 |
| 382.5 | Ag | 0.4 | 1.8 | 1.8 | 0.3 | 0.0 | 0.0 |
| 388.9 | Ag | 1.3 | 4.5 | 4.0 | 0.0 | 0.0 | 0.0 |
| 394.6 | Ag | 0.0 | 0.2 | 0.2 | 0.1 | 0.4 | 0.6 |
| 405.8 | Ag | 0.3 | 0.0 | 0.8 | 0.1 | 0.1 | 0.0 |
| 406.9 | Ag | 0.2 | 0.1 | 0.3 | 0.0 | 0.0 | 0.0 |
| 411.9 | Ag | 0.4 | 0.2 | 1.8 | 0.1 | 0.1 | 0.0 |
| 431.5 | Ag | 0.0 | 0.1 | 0.1 | 0.1 | 0.0 | 0.0 |
| 441.3 | Ag | 0.0 | 0.0 | 0.0 | 0.0 | 0.0 | 0.0 |
| 447.9 | Ag | 0.0 | 0.1 | 0.1 | 0.9 | 0.1 | 0.0 |
| 466.6 | Ag | 0.0 | 0.1 | 0.2 | 0.1 | 0.0 | 0.0 |
| 481.7 | Ag | 0.9 | 2.7 | 5.2 | 0.0 | 0.0 | 0.0 |
| 492.8 | Ag | 0.0 | 0.0 | 0.0 | 0.0 | 0.0 | 0.0 |
| 501.7 | Ag | 0.0 | 0.2 | 0.2 | 0.1 | 0.2 | 0.1 |
| 505.4 | Ag | 0.0 | 0.0 | 0.0 | 0.0 | 0.0 | 0.0 |
| 511.7 | Ag | 0.0 | 0.0 | 0.2 | 0.0 | 0.0 | 0.0 |
| 526.8 | Ag | 0.0 | 0.2 | 0.4 | 0.0 | 0.2 | 0.4 |
| 534.4 | Ag | 0.1 | 0.5 | 0.9 | 0.0 | 0.2 | 0.1 |
| 536.9 | Ag | 5.0 | 24.3 | 44.2 | 1.1 | 0.0 | 0.0 |
| 565.2 | Ag | 0.0 | 0.0 | 0.0 | 0.0 | 0.0 | 0.0 |
| 576.8 | Ag | 0.1 | 1.1 | 1.9 | 0.0 | 0.4 | 0.2 |
| 602.9 | Ag | 1.3 | 13.5 | 27.5 | 0.8 | 1.0 | 0.8 |
| 607.8 | Ag | 4.8 | 49.0 | 100.0 | 3.1 | 0.2 | 0.1 |
| 708.1 | Ag | 0.0 | 0.0 | 0.0 | 0.0 | 0.1 | 0.0 |
| 711.0 | Ag | 0.0 | 0.0 | 0.0 | 0.0 | 0.5 | 0.0 |
| 714.6 | Ag | 0.0 | 0.0 | 1.3 | 0.0 | 0.0 | 0.0 |
| 718.8 | Ag | 0.2 | 1.1 | 9.9 | 0.0 | 0.0 | 0.0 |
| 757.5 | Ag | 0.0 | 0.2 | 0.3 | 1.8 | 0.0 | 0.0 |
| 759.1 | Ag | 0.0 | 0.5 | 1.7 | 6.4 | 0.0 | 0.0 |
| 761.3 | Ag | 0.0 | 0.0 | 0.0 | 0.1 | 0.1 | 0.0 |
| 762.9 | Ag | 0.0 | 0.1 | 0.2 | 0.4 | 0.0 | 0.0 |
| 806.2 | Ag | 0.3 | 1.0 | 2.7 | 0.4 | 0.0 | 0.0 |
| 807.2 | Ag | 0.0 | 0.0 | 0.1 | 0.0 | 1.5 | 0.0 |
| 824.0 | Ag | 0.0 | 0.0 | 0.2 | 0.0 | 0.0 | 0.0 |
| 825.2 | Ag | 0.0 | 0.0 | 0.0 | 0.0 | 0.0 | 0.0 |
| 1091.6 | Ag | 1.0 | 9.7 | 16.0 | 0.9 | 0.1 | 0.0 |
| 1092.7 | Ag | 0.4 | 3.9 | 6.6 | 0.2 | 0.2 | 0.2 |
| 1095.8 | Ag | 1.8 | 16.5 | 22.9 | 0.6 | 0.1 | 0.0 |
| 1097.3 | Ag | 6.7 | 58.8 | 82.5 | 1.6 | 0.0 | 0.0 |
| 1378.5 | Ag | 0.0 | 0.0 | 0.0 | 0.0 | 0.0 | 0.0 |
| 1386.7 | Ag | 0.0 | 0.0 | 0.0 | 0.0 | 0.0 | 0.0 |
| 1408.4 | Ag | 0.0 | 0.0 | 1.0 | 0.0 | 0.0 | 0.0 |
| 1412.3 | Ag | 0.0 | 0.3 | 5.9 | 0.0 | 0.0 | 0.0 |
| 1431.4 | Ag | 0.0 | 0.0 | 0.0 | 0.0 | 0.0 | 0.0 |
| 1435.4 | Ag | 0.0 | 0.0 | 0.0 | 0.0 | 0.2 | 0.0 |
| 1490.9 | Ag | 2.1 | 5.8 | 41.2 | 4.5 | 0.0 | 0.0 |
| 1491.3 | Ag | 0.1 | 0.2 | 1.1 | 0.1 | 0.0 | 0.3 |

The Raman tensors are static ones, which hold for a laser well below the crystal's electronic transitions. On its k-mesh, r²SCAN+rVV10 gives 1.93 eV for both the gap and the smallest direct gap. The r²SCAN run for the field gives a gap of 1.92 eV on its own mesh. HSE06 gives 3.13 eV, on the mesh of its run in a field. The laser's 2.33 eV lies within the range of these gaps, so the light may be absorbed, and the scattering may be resonant or nearly so.

These gaps are only a guide to where absorption starts, since semilocal functionals tend to make gaps too small, a k-mesh can miss the band edges, and excitons are left out. The modes' frequencies and symmetries don't depend on the laser, but the strengths are those of scattering far from resonance, and a spectrum measured with this laser may have different ones.

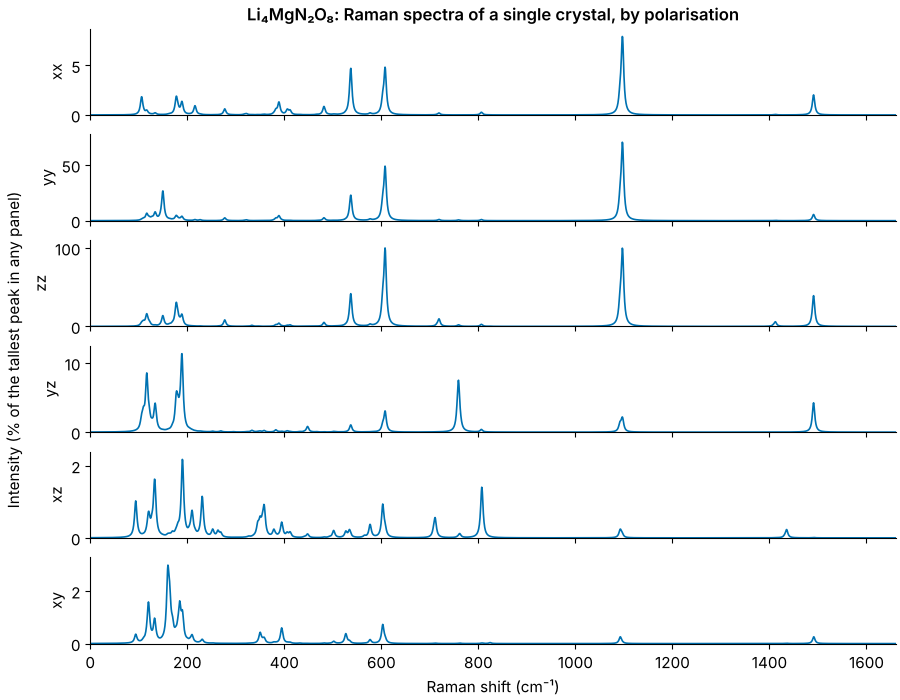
The Raman spectra of a single crystal of ordering F1-1 (P-1) at 532 nm and 300 K, with resonance left out. Each panel's two letters are the Cartesian axes along which the incoming and the scattered light are polarised, and each has its own scale. Lines are drawn 6 cm⁻¹ wide.

## Ordering F1-4 (P1)

It stands for 11% of the polymorph at 300 K. Its modes are its own, so what follows isn't averaged with other orderings.

The modes are from r²SCAN+rVV10, and the response to a field from r²SCAN, in our DFT code.

A single crystal shows a mode's Raman tensor entry by entry. With the laser polarised along i and the analyser along j, a line's area goes as the square of the entry ij, summed over a degenerate mode's partners, times (ν₀ − ν)⁴ (n + 1)/ν, as in a powder. The tensors are those calculated for the Raman spectrum, in the Cartesian axes of the relaxed cell, and are printed in its log.

The largest area is that of the mode at 602 cm⁻¹ (A) in the geometry zz, where the squared entry is 72.4729 Å⁴/amu. With that as 100, at 532 nm and 300 K, the areas are:

| cm⁻¹ | Symmetry | xx | yy | zz | yz | xz | xy |
| --- | --- | --- | --- | --- | --- | --- | --- |
| 51.8 | A | 0.0 | 7.8 | 10.3 | 2.3 | 0.0 | 0.0 |
| 93.5 | A | 0.1 | 0.5 | 1.2 | 0.2 | 1.3 | 0.2 |
| 103.3 | A | 1.1 | 5.4 | 0.6 | 0.0 | 0.0 | 0.0 |
| 104.3 | A | 0.2 | 0.3 | 1.9 | 0.5 | 0.1 | 0.0 |
| 107.5 | A | 0.4 | 0.2 | 2.5 | 0.1 | 0.0 | 0.2 |
| 108.5 | A | 0.0 | 0.3 | 2.1 | 0.7 | 0.0 | 0.0 |
| 110.8 | A | 0.0 | 0.3 | 0.7 | 0.2 | 0.0 | 0.0 |
| 113.4 | A | 0.3 | 7.9 | 18.7 | 4.6 | 0.3 | 1.2 |
| 116.1 | A | 0.4 | 5.2 | 13.2 | 8.1 | 0.0 | 0.1 |
| 121.2 | A | 0.0 | 0.6 | 1.2 | 0.1 | 0.1 | 0.1 |
| 121.5 | A | 0.4 | 1.7 | 3.4 | 0.1 | 0.1 | 0.5 |
| 125.8 | A | 0.0 | 0.3 | 0.3 | 0.4 | 0.0 | 0.0 |
| 130.0 | A | 0.0 | 0.3 | 0.0 | 0.1 | 0.0 | 0.1 |
| 132.0 | A | 0.0 | 2.4 | 0.2 | 1.4 | 0.5 | 0.8 |
| 134.5 | A | 0.0 | 1.4 | 0.5 | 1.6 | 0.3 | 0.2 |
| 135.4 | A | 0.0 | 5.6 | 0.7 | 1.6 | 0.4 | 0.4 |
| 139.2 | A | 0.0 | 1.3 | 1.6 | 0.0 | 0.3 | 0.1 |
| 143.9 | A | 0.0 | 0.0 | 0.2 | 0.0 | 0.0 | 0.0 |
| 145.3 | A | 0.0 | 0.6 | 0.0 | 0.7 | 0.0 | 0.1 |
| 148.3 | A | 0.0 | 0.0 | 0.0 | 0.0 | 0.0 | 0.0 |
| 150.1 | A | 0.0 | 19.3 | 8.0 | 0.1 | 0.0 | 0.3 |
| 156.2 | A | 0.0 | 0.4 | 0.4 | 0.0 | 0.0 | 0.0 |
| 158.4 | A | 0.0 | 1.6 | 0.4 | 0.0 | 0.0 | 1.5 |
| 158.7 | A | 0.0 | 0.0 | 0.1 | 0.0 | 0.0 | 0.2 |
| 162.7 | A | 0.0 | 0.1 | 0.1 | 0.0 | 0.0 | 0.2 |
| 169.3 | A | 0.0 | 0.0 | 0.0 | 0.0 | 0.1 | 0.2 |
| 171.8 | A | 0.0 | 0.0 | 0.1 | 0.0 | 0.1 | 0.2 |
| 172.8 | A | 0.0 | 0.3 | 1.1 | 0.3 | 0.1 | 0.3 |
| 174.1 | A | 0.2 | 1.8 | 8.5 | 1.6 | 0.0 | 0.0 |
| 177.8 | A | 0.2 | 0.2 | 2.9 | 2.0 | 0.0 | 0.0 |
| 178.5 | A | 0.3 | 0.2 | 0.3 | 0.3 | 0.0 | 0.1 |
| 179.6 | A | 0.4 | 0.3 | 2.4 | 1.4 | 0.1 | 0.1 |
| 180.5 | A | 1.0 | 2.4 | 16.0 | 5.7 | 0.0 | 0.0 |
| 183.4 | A | 0.0 | 0.0 | 0.0 | 0.0 | 0.2 | 0.4 |
| 184.4 | A | 0.1 | 0.1 | 1.1 | 0.3 | 0.2 | 0.2 |
| 186.0 | A | 0.1 | 0.1 | 0.6 | 0.4 | 0.0 | 0.1 |
| 189.3 | A | 0.3 | 0.1 | 1.2 | 0.5 | 0.7 | 2.3 |
| 193.8 | A | 0.1 | 0.7 | 3.0 | 0.1 | 0.7 | 0.0 |
| 195.1 | A | 0.6 | 1.3 | 7.6 | 2.0 | 0.4 | 0.0 |
| 199.9 | A | 0.0 | 0.1 | 0.7 | 0.0 | 0.3 | 0.0 |
| 201.3 | A | 0.0 | 0.0 | 0.0 | 0.0 | 0.1 | 0.0 |
| 203.9 | A | 0.0 | 0.0 | 0.0 | 0.0 | 0.1 | 0.0 |
| 205.8 | A | 0.0 | 0.0 | 0.0 | 0.0 | 0.0 | 0.0 |
| 208.8 | A | 0.0 | 0.0 | 0.0 | 0.0 | 0.0 | 0.0 |
| 209.5 | A | 0.0 | 0.2 | 0.5 | 0.2 | 0.0 | 0.0 |
| 211.2 | A | 0.1 | 0.0 | 0.2 | 0.0 | 0.2 | 0.1 |
| 214.9 | A | 0.4 | 0.4 | 0.0 | 0.1 | 0.5 | 0.0 |
| 218.5 | A | 0.8 | 0.4 | 0.0 | 0.4 | 0.1 | 0.0 |
| 220.6 | A | 0.1 | 0.2 | 0.0 | 0.1 | 0.1 | 0.0 |
| 223.1 | A | 0.0 | 1.9 | 1.2 | 0.0 | 0.4 | 0.1 |
| 226.2 | A | 0.0 | 0.0 | 0.0 | 0.1 | 0.0 | 0.0 |
| 230.1 | A | 0.0 | 0.1 | 0.0 | 0.0 | 0.0 | 0.0 |
| 246.6 | A | 0.0 | 0.0 | 0.0 | 0.0 | 0.0 | 0.0 |
| 256.5 | A | 0.0 | 0.0 | 0.1 | 0.0 | 0.0 | 0.0 |
| 257.2 | A | 0.0 | 0.1 | 0.1 | 0.0 | 0.0 | 0.0 |
| 262.1 | A | 0.1 | 0.1 | 0.8 | 0.0 | 0.2 | 0.0 |
| 264.3 | A | 0.0 | 0.0 | 0.0 | 0.2 | 0.2 | 0.0 |
| 268.1 | A | 0.0 | 0.2 | 0.3 | 0.3 | 0.0 | 0.0 |
| 276.9 | A | 0.0 | 0.2 | 0.9 | 1.3 | 0.0 | 0.0 |
| 280.1 | A | 0.0 | 0.0 | 0.1 | 0.1 | 0.3 | 0.0 |
| 286.4 | A | 0.0 | 0.0 | 0.7 | 0.0 | 0.0 | 0.0 |
| 293.9 | A | 0.1 | 0.8 | 2.4 | 0.0 | 0.0 | 0.0 |
| 296.1 | A | 0.0 | 0.0 | 0.0 | 0.0 | 0.0 | 0.0 |
| 302.8 | A | 0.0 | 0.0 | 0.0 | 0.0 | 0.0 | 0.0 |
| 309.1 | A | 0.0 | 0.0 | 0.1 | 0.0 | 0.0 | 0.0 |
| 311.0 | A | 0.0 | 0.0 | 0.0 | 0.0 | 0.1 | 0.0 |
| 313.1 | A | 0.0 | 0.0 | 0.0 | 0.0 | 0.0 | 0.0 |
| 315.8 | A | 0.0 | 0.0 | 0.0 | 0.0 | 0.2 | 0.0 |
| 323.2 | A | 0.2 | 0.7 | 0.2 | 0.0 | 0.0 | 0.0 |
| 328.6 | A | 0.0 | 0.0 | 0.8 | 0.1 | 0.0 | 0.0 |
| 331.1 | A | 0.0 | 0.0 | 0.0 | 0.0 | 0.0 | 0.0 |
| 332.7 | A | 0.1 | 0.8 | 0.2 | 0.0 | 0.0 | 0.0 |
| 334.6 | A | 0.1 | 0.3 | 0.1 | 0.0 | 0.0 | 0.0 |
| 338.0 | A | 0.0 | 0.0 | 0.5 | 0.1 | 0.0 | 0.0 |
| 342.1 | A | 0.0 | 0.0 | 0.1 | 0.1 | 0.0 | 0.0 |
| 343.7 | A | 0.0 | 0.0 | 0.0 | 0.1 | 0.0 | 0.0 |
| 351.3 | A | 0.0 | 0.2 | 0.1 | 0.3 | 0.1 | 0.3 |
| 351.7 | A | 0.0 | 0.1 | 0.1 | 0.0 | 0.1 | 0.0 |
| 354.5 | A | 0.0 | 0.0 | 0.0 | 0.0 | 0.0 | 0.3 |
| 359.3 | A | 0.0 | 0.0 | 0.0 | 0.1 | 0.4 | 0.0 |
| 361.6 | A | 0.1 | 0.1 | 0.1 | 0.0 | 0.1 | 0.0 |
| 371.7 | A | 0.0 | 0.0 | 0.2 | 0.0 | 0.0 | 0.0 |
| 375.8 | A | 0.0 | 0.1 | 0.0 | 0.3 | 0.2 | 0.0 |
| 377.7 | A | 0.1 | 0.6 | 0.5 | 0.3 | 0.0 | 0.0 |
| 381.7 | A | 0.5 | 1.4 | 1.4 | 0.0 | 0.0 | 0.0 |
| 382.0 | A | 0.0 | 0.6 | 0.1 | 0.2 | 0.1 | 0.0 |
| 384.8 | A | 0.3 | 1.0 | 1.2 | 0.2 | 0.0 | 0.0 |
| 388.9 | A | 0.1 | 0.1 | 0.3 | 0.3 | 0.0 | 0.1 |
| 391.8 | A | 0.0 | 0.0 | 0.0 | 0.1 | 0.0 | 0.0 |
| 394.1 | A | 0.0 | 0.1 | 0.0 | 0.0 | 0.0 | 0.0 |
| 395.2 | A | 0.0 | 0.0 | 0.0 | 0.1 | 0.1 | 0.0 |
| 400.0 | A | 0.0 | 0.1 | 0.4 | 0.3 | 0.7 | 0.2 |
| 401.1 | A | 0.0 | 0.0 | 0.0 | 0.0 | 0.1 | 0.0 |
| 407.7 | A | 0.0 | 0.0 | 0.0 | 0.0 | 0.0 | 0.0 |
| 411.2 | A | 0.8 | 1.2 | 2.5 | 0.6 | 0.0 | 0.1 |
| 416.1 | A | 1.2 | 1.6 | 3.2 | 0.1 | 0.0 | 0.0 |
| 418.5 | A | 0.3 | 0.7 | 1.2 | 0.3 | 0.0 | 0.0 |
| 428.8 | A | 0.0 | 0.0 | 0.0 | 0.3 | 0.2 | 0.0 |
| 432.4 | A | 0.0 | 0.0 | 0.0 | 0.0 | 0.0 | 0.0 |
| 438.6 | A | 0.2 | 0.8 | 1.7 | 0.0 | 0.1 | 0.1 |
| 443.7 | A | 0.1 | 0.4 | 0.7 | 0.1 | 0.0 | 0.0 |
| 445.2 | A | 0.0 | 0.0 | 0.0 | 0.0 | 0.2 | 0.0 |
| 461.1 | A | 0.0 | 0.0 | 0.0 | 0.0 | 0.0 | 0.0 |
| 468.1 | A | 0.0 | 0.2 | 0.2 | 0.0 | 0.1 | 0.1 |
| 473.8 | A | 0.0 | 0.4 | 0.5 | 0.4 | 0.0 | 0.0 |
| 476.1 | A | 0.0 | 0.1 | 0.1 | 0.1 | 0.0 | 0.0 |
| 480.9 | A | 0.1 | 0.2 | 0.2 | 0.0 | 0.0 | 0.0 |
| 484.5 | A | 0.1 | 0.0 | 0.1 | 0.0 | 0.0 | 0.0 |
| 488.3 | A | 0.0 | 0.1 | 0.1 | 0.4 | 0.2 | 0.1 |
| 495.9 | A | 0.1 | 0.4 | 1.1 | 0.0 | 0.1 | 0.0 |
| 501.8 | A | 0.2 | 1.3 | 2.6 | 0.0 | 0.0 | 0.0 |
| 505.4 | A | 0.3 | 1.6 | 2.3 | 0.3 | 0.0 | 0.0 |
| 508.0 | A | 0.2 | 0.8 | 1.3 | 0.0 | 0.0 | 0.0 |
| 511.4 | A | 0.1 | 0.2 | 0.6 | 0.0 | 0.1 | 0.0 |
| 513.4 | A | 0.2 | 1.5 | 1.9 | 0.1 | 0.0 | 0.1 |
| 519.9 | A | 0.0 | 0.2 | 0.3 | 0.0 | 0.0 | 0.0 |
| 526.5 | A | 0.0 | 0.2 | 0.2 | 0.0 | 0.0 | 0.0 |
| 530.2 | A | 0.4 | 1.8 | 2.9 | 0.1 | 0.0 | 0.0 |
| 531.3 | A | 2.1 | 8.8 | 14.6 | 0.9 | 0.0 | 0.1 |
| 538.6 | A | 0.1 | 0.5 | 0.9 | 0.0 | 0.0 | 0.0 |
| 541.4 | A | 0.1 | 0.4 | 1.3 | 0.0 | 0.1 | 0.1 |
| 553.9 | A | 0.0 | 0.1 | 0.2 | 0.0 | 0.0 | 0.0 |
| 559.9 | A | 0.0 | 0.0 | 0.1 | 0.3 | 0.1 | 0.0 |
| 571.2 | A | 0.0 | 0.3 | 0.6 | 0.0 | 0.0 | 0.0 |
| 581.4 | A | 2.7 | 20.1 | 37.2 | 1.1 | 0.1 | 0.2 |
| 588.0 | A | 0.1 | 0.5 | 0.7 | 0.0 | 0.0 | 0.0 |
| 602.1 | A | 5.2 | 50.2 | 100.0 | 4.3 | 0.2 | 0.2 |
| 606.9 | A | 0.2 | 1.4 | 1.3 | 0.0 | 0.4 | 0.3 |
| 616.5 | A | 0.5 | 4.6 | 10.6 | 0.0 | 0.6 | 0.3 |
| 705.6 | A | 0.0 | 0.0 | 0.0 | 0.0 | 0.0 | 0.0 |
| 707.9 | A | 0.0 | 0.0 | 0.0 | 0.0 | 0.0 | 0.0 |
| 708.7 | A | 0.0 | 0.0 | 0.0 | 0.0 | 0.1 | 0.0 |
| 710.5 | A | 0.0 | 0.0 | 0.0 | 0.0 | 0.5 | 0.0 |
| 713.2 | A | 0.0 | 0.0 | 0.1 | 0.0 | 0.0 | 0.0 |
| 715.0 | A | 0.0 | 0.0 | 0.3 | 0.0 | 0.0 | 0.0 |
| 716.2 | A | 0.0 | 0.0 | 0.2 | 0.0 | 0.0 | 0.0 |
| 718.9 | A | 0.2 | 1.0 | 10.7 | 0.0 | 0.0 | 0.0 |
| 757.5 | A | 0.0 | 0.1 | 0.2 | 0.9 | 0.0 | 0.0 |
| 758.6 | A | 0.0 | 0.5 | 1.2 | 5.8 | 0.0 | 0.0 |
| 760.9 | A | 0.0 | 0.0 | 0.0 | 0.0 | 0.0 | 0.0 |
| 761.2 | A | 0.0 | 0.1 | 0.5 | 1.2 | 0.0 | 0.0 |
| 762.0 | A | 0.0 | 0.0 | 0.0 | 0.0 | 0.0 | 0.0 |
| 763.3 | A | 0.0 | 0.1 | 0.4 | 0.8 | 0.0 | 0.0 |
| 765.2 | A | 0.0 | 0.0 | 0.0 | 0.0 | 0.0 | 0.0 |
| 767.4 | A | 0.0 | 0.0 | 0.0 | 0.1 | 0.0 | 0.0 |
| 802.7 | A | 0.1 | 0.1 | 0.4 | 0.1 | 0.9 | 0.0 |
| 806.0 | A | 0.2 | 0.5 | 1.4 | 0.2 | 0.0 | 0.1 |
| 807.6 | A | 0.0 | 0.0 | 0.0 | 0.1 | 0.8 | 0.0 |
| 809.7 | A | 0.1 | 0.4 | 0.7 | 0.1 | 0.2 | 0.0 |
| 821.8 | A | 0.0 | 0.0 | 0.0 | 0.0 | 0.0 | 0.0 |
| 823.7 | A | 0.0 | 0.0 | 0.1 | 0.0 | 0.0 | 0.0 |
| 825.8 | A | 0.0 | 0.0 | 0.0 | 0.0 | 0.0 | 0.0 |
| 826.3 | A | 0.0 | 0.0 | 0.0 | 0.0 | 0.0 | 0.0 |
| 1087.0 | A | 0.5 | 4.4 | 7.0 | 0.5 | 0.0 | 0.0 |
| 1089.3 | A | 2.5 | 18.4 | 30.1 | 1.8 | 0.1 | 0.2 |
| 1092.2 | A | 0.1 | 1.1 | 1.6 | 0.7 | 0.1 | 0.1 |
| 1092.9 | A | 1.1 | 9.3 | 16.0 | 0.3 | 0.0 | 0.0 |
| 1095.5 | A | 0.0 | 0.2 | 0.1 | 0.4 | 0.0 | 0.0 |
| 1096.6 | A | 3.2 | 27.6 | 40.0 | 0.7 | 0.0 | 0.0 |
| 1098.0 | A | 0.4 | 3.7 | 4.8 | 0.1 | 0.0 | 0.0 |
| 1099.1 | A | 2.7 | 25.7 | 32.3 | 0.5 | 0.0 | 0.0 |
| 1367.1 | A | 0.0 | 0.0 | 0.0 | 0.0 | 0.0 | 0.0 |
| 1379.6 | A | 0.0 | 0.0 | 0.0 | 0.0 | 0.0 | 0.0 |
| 1391.6 | A | 0.0 | 0.0 | 0.0 | 0.0 | 0.0 | 0.0 |
| 1398.4 | A | 0.0 | 0.0 | 0.0 | 0.0 | 0.0 | 0.0 |
| 1403.7 | A | 0.0 | 0.0 | 0.1 | 0.0 | 0.0 | 0.0 |
| 1408.5 | A | 0.0 | 0.1 | 1.5 | 0.0 | 0.0 | 0.0 |
| 1410.5 | A | 0.0 | 0.3 | 3.2 | 0.0 | 0.0 | 0.0 |
| 1413.0 | A | 0.0 | 0.0 | 2.1 | 0.1 | 0.0 | 0.0 |
| 1419.9 | A | 0.0 | 0.0 | 0.0 | 0.0 | 0.0 | 0.0 |
| 1430.0 | A | 0.0 | 0.0 | 0.0 | 0.0 | 0.0 | 0.0 |
| 1433.1 | A | 0.0 | 0.0 | 0.0 | 0.0 | 0.0 | 0.0 |
| 1435.5 | A | 0.0 | 0.1 | 0.2 | 0.0 | 0.2 | 0.0 |
| 1450.6 | A | 0.0 | 0.0 | 0.0 | 0.0 | 0.0 | 0.0 |
| 1487.9 | A | 1.4 | 4.0 | 26.5 | 3.0 | 0.0 | 0.2 |
| 1493.9 | A | 0.9 | 2.2 | 15.7 | 1.6 | 0.0 | 0.1 |
| 1542.6 | A | 0.0 | 0.1 | 0.0 | 0.0 | 0.0 | 0.0 |

The polar modes' values are for transverse waves, and a geometry that makes a longitudinal or an oblique wave would shift them.

The Raman tensors are static ones, which hold for a laser well below the crystal's electronic transitions. On its k-mesh, r²SCAN+rVV10 gives 1.72 eV for both the gap and the smallest direct gap. The r²SCAN run for the field gives a gap of 1.71 eV on its own mesh. The laser's 2.33 eV is above every gap calculated here, so the crystal is likely to absorb the light and scatter it resonantly.

These gaps are only a guide to where absorption starts, since semilocal functionals tend to make gaps too small, a k-mesh can miss the band edges, and excitons are left out. The modes' frequencies and symmetries don't depend on the laser, but the strengths are those of scattering far from resonance, and a spectrum measured with this laser may have different ones.

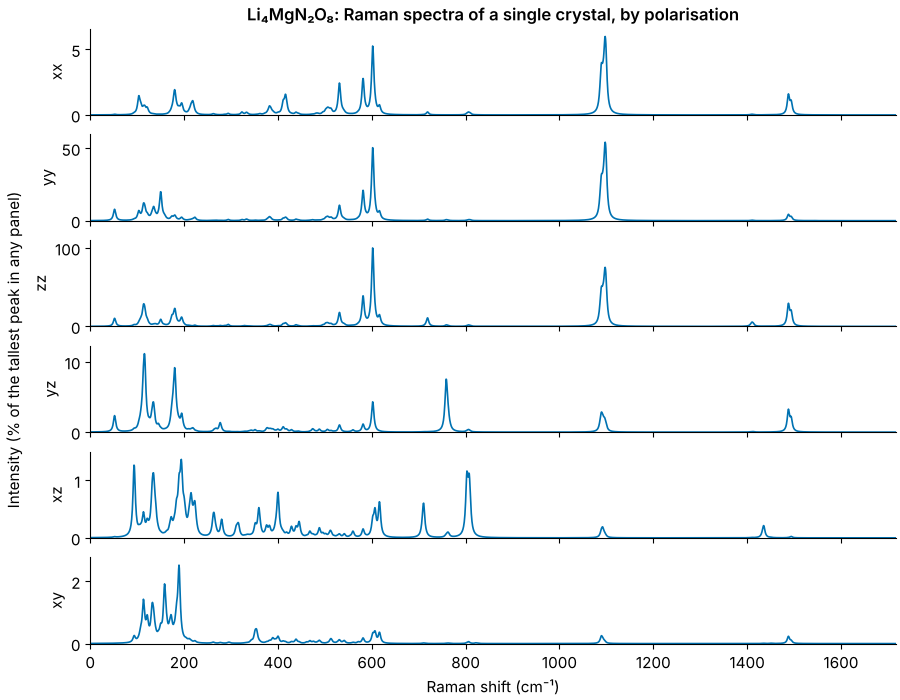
The Raman spectra of a single crystal of ordering F1-4 (P1) at 532 nm and 300 K, with resonance left out. Each panel's two letters are the Cartesian axes along which the incoming and the scattered light are polarised, and each has its own scale. Lines are drawn 6 cm⁻¹ wide.
